# Phonon polaritons: FeCuNiO3, polymorph F1

The nominal charges in FeCuNiO3 are Fe +2, Cu +2, Ni +2 and O -2.

## Ordering F1-4 (P1)

It stands for 65% of the polymorph at 300 K. Its modes are its own, so what follows isn't averaged with other orderings.

The modes are from r²SCAN+rVV10 with a Hubbard U of 9.79 eV on Cu, 3.96 eV on Fe and 4.46 eV on Ni, and the response to a field from HSE06, in our DFT code. The log of the vibrations tells of the spins and the U.

Light and a polar vibration of the same frequency mix into a phonon polariton. Its wave vector is k = 2πν√ε(ν), where ε(ν) is ε∞ plus each mode's S/(ν₀² − ν²). The strengths S follow from the Born charges and the modes, and are printed in the log of the infrared spectrum.

With ε∞ of 6.045, 6.086 and 5.295 along x, y and z, and without damping, these give the following. A dash marks a negative permittivity, at which no wave travels. Only the diagonal is used, which is approximate in a crystal of this low symmetry.

| cm⁻¹ | ε xx | ε yy | ε zz | k/2π along x, y, z's fields (cm⁻¹) |
| --- | --- | --- | --- | --- |
| 10.4 | 15.43 | 14.72 | 8.69 | 41 40 31 |
| 20.4 | 15.50 | 14.80 | 8.69 | 80 78 60 |
| 30.4 | 15.54 | 14.76 | 8.70 | 120 117 90 |
| 40.4 | 15.72 | 14.93 | 8.72 | 160 156 119 |
| 50.4 | 15.97 | 15.16 | 8.75 | 201 196 149 |
| 60.4 | 16.36 | 15.38 | 8.77 | 244 237 179 |
| 70.4 | 16.92 | 15.47 | 8.73 | 290 277 208 |
| 80.4 | 16.34 | 15.88 | 8.79 | 325 320 238 |
| 90.4 | 20.89 | 19.53 | 8.84 | 413 399 269 |
| 100.4 | 15.10 | 13.86 | 8.87 | 390 374 299 |
| 110.4 | 17.64 | 15.60 | 8.94 | 464 436 330 |
| 120.4 | 20.34 | 16.86 | 9.02 | 543 494 362 |
| 130.4 | 30.57 | 19.44 | 9.15 | 721 575 395 |
| 140.4 | -4.45 | 57.35 | 9.28 | – 1063 428 |
| 150.4 | 9.07 | 8.90 | 9.27 | 453 449 458 |
| 160.4 | 12.79 | 13.42 | 8.94 | 574 588 479 |
| 170.4 | 12.17 | 13.87 | 10.55 | 595 635 554 |
| 180.4 | 14.01 | 14.99 | 8.72 | 675 698 533 |
| 190.4 | 13.65 | 15.09 | 4.94 | 703 740 423 |
| 200.4 | 15.24 | 17.01 | 7.91 | 782 827 563 |
| 210.4 | 16.10 | 15.99 | 8.77 | 844 841 623 |
| 220.4 | 16.87 | 13.65 | 8.93 | 905 814 659 |
| 230.4 | 17.84 | 17.92 | 9.20 | 973 975 699 |
| 240.4 | 18.93 | 19.11 | 9.43 | 1046 1051 738 |
| 250.4 | 20.25 | 20.61 | 9.65 | 1127 1137 778 |
| 260.4 | 22.19 | 23.22 | 9.91 | 1227 1255 820 |
| 270.4 | 11.85 | -75.59 | 8.48 | 931 – 788 |
| 280.4 | 25.21 | 22.23 | 10.18 | 1408 1322 895 |
| 290.4 | 29.67 | 27.03 | 10.52 | 1582 1510 942 |
| 300.4 | 26.90 | 25.64 | 10.91 | 1558 1521 992 |
| 310.4 | 41.51 | 37.16 | 11.50 | 2000 1892 1053 |
| 320.4 | -28.56 | 43.89 | 11.90 | – 2123 1105 |
| 330.4 | 134.86 | 120.49 | 15.51 | 3837 3627 1301 |
| 340.4 | 35.41 | 84.53 | -10.81 | 2026 3130 – |
| 350.4 | -73.05 | 51.92 | 7.98 | – 2525 990 |
| 360.4 | 547.59 | 524.74 | 10.06 | 8434 8256 1143 |
| 370.4 | -59.12 | -60.89 | 11.15 | – – 1237 |
| 380.4 | 41.90 | -25.82 | 12.01 | 2462 – 1318 |
| 390.4 | -14.17 | -15.21 | 12.59 | – – 1385 |
| 400.4 | -2.35 | -5.55 | 13.81 | – – 1488 |
| 410.4 | 7.87 | 1.72 | 13.88 | 1152 539 1529 |
| 420.4 | 28.09 | 7.85 | 15.82 | 2228 1178 1672 |
| 430.4 | -116.42 | -7.74 | 17.15 | – – 1782 |
| 440.4 | -25.72 | -163.86 | 24.33 | – – 2172 |
| 450.4 | -1.31 | -22.64 | 15.93 | – – 1797 |
| 460.4 | -1.07 | -30.32 | 17.74 | – – 1939 |
| 470.4 | -8.49 | -13.27 | 34.64 | – – 2768 |
| 480.4 | -90.15 | -56.29 | 88.32 | – – 4515 |
| 490.4 | -12.33 | -16.09 | -1976.41 | – – – |
| 500.4 | -6.90 | -5.67 | -68.68 | – – – |
| 510.4 | -5.24 | -5.32 | -26.35 | – – – |
| 520.4 | -3.68 | -3.30 | -14.68 | – – – |
| 530.4 | -2.45 | -1.97 | -8.88 | – – – |
| 540.4 | -1.68 | -0.33 | -5.77 | – – – |
| 550.4 | -0.61 | 1.49 | -3.28 | – 672 – |
| 560.4 | 2.15 | -0.33 | -0.70 | 822 – – |
| 570.4 | -0.85 | -1.67 | -1.21 | – – – |
| 580.4 | 0.21 | 0.72 | 0.01 | 264 493 69 |
| 590.4 | 15.42 | 7.19 | 1.19 | 2319 1583 644 |
| 600.4 | 0.50 | 0.23 | 1.79 | 426 288 804 |
| 610.4 | 0.93 | 0.58 | 2.59 | 587 467 983 |
| 620.4 | 1.28 | 1.14 | 3.45 | 703 662 1153 |
| 630.4 | -6.58 | -9.18 | 2.71 | – – 1039 |
| 640.4 | 1.92 | 1.31 | 6.91 | 887 733 1684 |
| 650.4 | 1.97 | 1.82 | 8.32 | 913 877 1876 |
| 660.4 | 2.19 | 2.09 | 15.95 | 978 955 2638 |
| 670.4 | 2.40 | 2.36 | -100.87 | 1038 1029 – |
| 680.4 | 2.48 | 1.93 | -8.73 | 1070 945 – |
| 690.4 | 2.66 | 2.56 | -3.21 | 1125 1105 – |
| 700.4 | 2.81 | 2.75 | -1.18 | 1173 1162 – |
| 710.4 | 2.94 | 2.91 | -0.08 | 1218 1212 – |
| 720.4 | 3.07 | 3.06 | 0.63 | 1262 1260 573 |
| 730.4 | 3.18 | 3.12 | 1.14 | 1303 1290 780 |
| 740.4 | 3.29 | 3.27 | 1.53 | 1344 1340 916 |
| 750.4 | 3.39 | 3.39 | 1.84 | 1383 1381 1018 |
| 760.4 | 3.49 | 3.49 | 2.10 | 1421 1420 1101 |
| 770.4 | 3.58 | 3.58 | 2.31 | 1458 1459 1171 |
| 780.4 | 3.67 | 3.67 | 2.50 | 1494 1496 1233 |
| 790.4 | 3.75 | 3.76 | 2.66 | 1530 1532 1289 |
| 800.4 | 3.82 | 3.84 | 2.81 | 1565 1568 1341 |
| 810.4 | 3.89 | 3.91 | 2.93 | 1599 1603 1388 |
| 820.4 | 3.96 | 3.98 | 3.05 | 1633 1637 1433 |
| 830.4 | 4.02 | 4.05 | 3.16 | 1666 1671 1475 |
| 840.4 | 4.09 | 4.11 | 3.25 | 1699 1704 1515 |
| 850.4 | 4.14 | 4.17 | 3.34 | 1731 1737 1554 |
| 860.4 | 4.20 | 4.23 | 3.42 | 1763 1769 1591 |
| 870.4 | 4.25 | 4.28 | 3.50 | 1795 1801 1627 |
| 880.4 | 4.30 | 4.33 | 3.57 | 1826 1833 1662 |
| 890.4 | 4.35 | 4.38 | 3.63 | 1857 1864 1696 |
| 900.4 | 4.40 | 4.43 | 3.69 | 1888 1895 1730 |

Where some of the whole tensor's principal values are negative and others positive the crystal is hyperbolic, and guides light on cones. These are the ranges over which the number of negative values stays the same, leaving out those narrower than 3 cm⁻¹:

| From (cm⁻¹) | To (cm⁻¹) | Signs |
| --- | --- | --- |
| 136 | 142 | one principal value negative |
| 343 | 346 | one principal value negative |
| 350 | 354 | one principal value negative |
| 365 | 375 | two negative |
| 375 | 378 | two negative |
| 381 | 386 | two negative |
| 386 | 390 | two negative |
| 390 | 402 | two negative |
| 402 | 407 | one principal value negative |
| 430 | 440 | one principal value negative |
| 445 | 448 | two negative |
| 462 | 473 | two negative |
| 473 | 478 | one principal value negative |
| 481 | 488 | two negative |
| 496 | 504 | all three negative |
| 506 | 532 | all three negative |
| 532 | 541 | all three negative |
| 542 | 545 | all three negative |
| 545 | 554 | two negative |
| 555 | 562 | two negative |
| 567 | 575 | all three negative |
| 576 | 579 | two negative |
| 591 | 594 | two negative |
| 594 | 600 | one principal value negative |
| 669 | 679 | one principal value negative |
| 679 | 711 | one principal value negative |

A flat face binds a surface polariton near where ε rises through −1, and a small sphere resonates where it rises through −2. Taking each axis as if it were isotropic, and leaving out crossings that lie within 1 cm⁻¹ of a mode with strength along that axis:

| Axis | ε = −1 (cm⁻¹) | ε = −2 (cm⁻¹) |
| --- | --- | --- |
| x | 321, 334, 351, 353, 402, 450, 475, 547, 557, 569, 592 | 321, 334, 351, 353, 401, 450, 474, 537, 565 |
| y | 145, 333, 346, 354, 406, 431, 444, 448, 452, 538, 560, 564, 572, 595 | 145, 333, 346, 354, 405, 431, 444, 448, 452, 530, 559, 593 |
| z | 341, 492, 560, 572, 702 | 341, 492, 554, 559, 695 |

With a break of under 0.5 cm⁻¹ taken as none, the widest band in which ε is under −1 is 479.9–547.3 cm⁻¹ along x, 362.2–405.9 cm⁻¹ along y and 496.2–554.6 cm⁻¹ along z. Such a band can end within 1 cm⁻¹ of a mode, and so at a crossing that the table leaves out.

Along z the end at 554.6 cm⁻¹ is only a weak mode's break. With breaks of under 2 cm⁻¹ passed over, as a little damping would close them, the band goes on to 571.8 cm⁻¹.

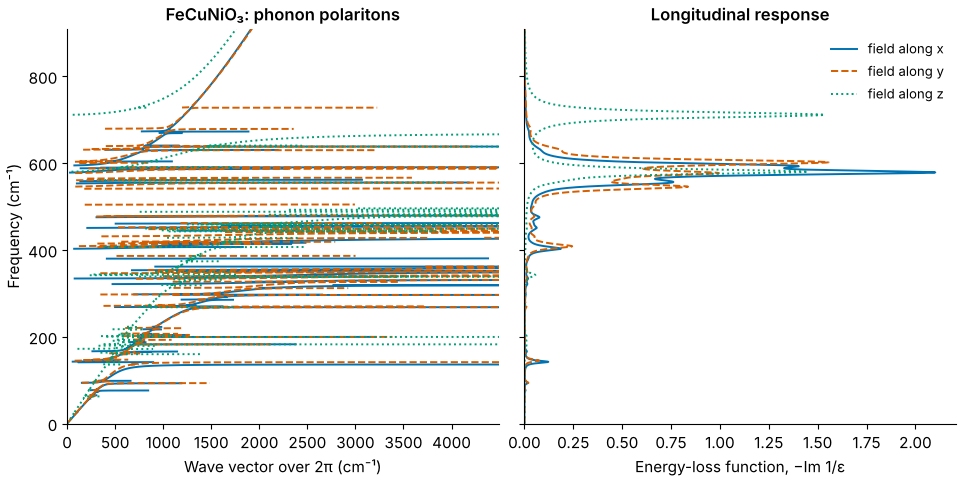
Left: the dispersion of light in ordering F1-4 (P1), without damping, for a field along each Cartesian axis. No wave travels where a curve is missing. Right: the energy-loss function with the assumed widths, which peaks at the longitudinal frequencies.

The widest ranges over which it is hyperbolic without a break, on a grid with steps of 0.15 cm⁻¹, are 669–711, 428–453 and 361–386 cm⁻¹.

## Ordering F1-1 (P2_1/m)

It stands for 25% of the polymorph at 300 K. Its modes are its own, so what follows isn't averaged with other orderings.

The modes are from r²SCAN+rVV10 with a Hubbard U of 9.79 eV on Cu, 3.96 eV on Fe and 4.46 eV on Ni, and the response to a field from HSE06, in our DFT code. The log of the vibrations tells of the spins and the U.

Light and a polar vibration of the same frequency mix into a phonon polariton. Its wave vector is k = 2πν√ε(ν), where ε(ν) is ε∞ plus each mode's S/(ν₀² − ν²). The strengths S follow from the Born charges and the modes, and are printed in the log of the infrared spectrum.

With ε∞ of 6.107, 6.036 and 5.300 along x, y and z, and without damping, these give the following. A dash marks a negative permittivity, at which no wave travels. Only the diagonal is used, which is approximate in a crystal of this low symmetry.

| cm⁻¹ | ε xx | ε yy | ε zz | k/2π along x, y, z's fields (cm⁻¹) |
| --- | --- | --- | --- | --- |
| 10.4 | 14.35 | 15.84 | 8.65 | 39 41 31 |
| 20.4 | 14.42 | 15.91 | 8.65 | 77 81 60 |
| 30.4 | 14.35 | 15.98 | 8.66 | 115 122 89 |
| 40.4 | 14.50 | 16.16 | 8.68 | 154 162 119 |
| 50.4 | 14.65 | 16.40 | 8.70 | 193 204 149 |
| 60.4 | 14.93 | 16.78 | 8.76 | 233 247 179 |
| 70.4 | 15.02 | 17.63 | 8.70 | 273 296 208 |
| 80.4 | 15.66 | 16.82 | 8.75 | 318 330 238 |
| 90.4 | 19.13 | 21.28 | 8.80 | 395 417 268 |
| 100.4 | 13.38 | 16.54 | 8.83 | 367 408 298 |
| 110.4 | 14.84 | 18.74 | 8.89 | 425 478 329 |
| 120.4 | 15.75 | 21.76 | 8.96 | 478 562 360 |
| 130.4 | 17.18 | 32.79 | 9.07 | 540 747 393 |
| 140.4 | 23.81 | -15.27 | 9.39 | 685 – 430 |
| 150.4 | 8.27 | 7.93 | 8.89 | 433 423 449 |
| 160.4 | 13.23 | 12.64 | 9.24 | 583 570 488 |
| 170.4 | 14.27 | 11.16 | 9.66 | 644 569 529 |
| 180.4 | 15.17 | 13.53 | 8.08 | 703 663 513 |
| 190.4 | 16.50 | 14.66 | 9.56 | 773 729 589 |
| 200.4 | 7.63 | 15.58 | 4.28 | 553 791 414 |
| 210.4 | 15.48 | 16.46 | 8.63 | 828 853 618 |
| 220.4 | 16.59 | 17.36 | 9.01 | 898 918 662 |
| 230.4 | 17.48 | 18.35 | 9.24 | 963 987 700 |
| 240.4 | 18.42 | 19.50 | 9.43 | 1032 1062 738 |
| 250.4 | 19.49 | 20.90 | 9.61 | 1105 1145 776 |
| 260.4 | 20.77 | 22.69 | 9.80 | 1187 1241 815 |
| 270.4 | 22.44 | 25.17 | 10.01 | 1281 1357 855 |
| 280.4 | 25.39 | 29.03 | 10.26 | 1413 1511 898 |
| 290.4 | 25.65 | 36.72 | 10.55 | 1471 1760 943 |
| 300.4 | 29.96 | 69.80 | 10.95 | 1644 2510 994 |
| 310.4 | 36.28 | -19.46 | 11.56 | 1870 – 1055 |
| 320.4 | 54.15 | 14.58 | 13.48 | 2358 1223 1177 |
| 330.4 | 72.09 | 26.78 | 14.40 | 2805 1710 1254 |
| 340.4 | 86.54 | 40.78 | 13.04 | 3167 2174 1229 |
| 350.4 | 17.40 | 71.85 | 7.84 | 1462 2970 981 |
| 360.4 | 512.46 | 546.70 | 9.99 | 8159 8427 1139 |
| 370.4 | -57.31 | -96.72 | 11.08 | – – 1233 |
| 380.4 | -32.01 | -32.57 | 11.35 | – – 1281 |
| 390.4 | -14.75 | -13.94 | 12.35 | – – 1372 |
| 400.4 | -6.77 | -2.86 | 13.25 | – – 1457 |
| 410.4 | -0.99 | 8.29 | 14.28 | – 1181 1551 |
| 420.4 | 4.56 | 32.67 | 15.58 | 898 2403 1659 |
| 430.4 | 12.12 | -231.78 | 17.33 | 1498 – 1792 |
| 440.4 | 30.09 | -29.54 | 19.98 | 2416 – 1969 |
| 450.4 | 1799.70 | -10.96 | 73.38 | 19107 – 3858 |
| 460.4 | -35.13 | -353.66 | 26.80 | – – 2383 |
| 470.4 | -16.80 | -16.37 | 38.37 | – – 2914 |
| 480.4 | -10.03 | -10.56 | 73.84 | – – 4128 |
| 490.4 | -8.69 | -7.72 | -462.30 | – – – |
| 500.4 | -4.38 | -5.86 | -73.93 | – – – |
| 510.4 | -6.09 | -4.49 | -26.08 | – – – |
| 520.4 | -3.36 | -3.43 | -14.66 | – – – |
| 530.4 | -1.91 | -2.56 | -9.17 | – – – |
| 540.4 | -0.68 | -1.84 | -5.86 | – – – |
| 550.4 | 0.74 | -1.23 | -3.60 | 474 – – |
| 560.4 | 4.85 | -0.70 | -1.70 | 1234 – – |
| 570.4 | -3.47 | -0.24 | -1.21 | – – – |
| 580.4 | 0.51 | 0.16 | 0.05 | 415 232 127 |
| 590.4 | -5.91 | 0.52 | 0.95 | – 426 576 |
| 600.4 | -0.44 | 0.84 | 1.80 | – 551 806 |
| 610.4 | 0.52 | 1.13 | 2.60 | 438 649 985 |
| 620.4 | 1.23 | 1.39 | 3.46 | 689 732 1154 |
| 630.4 | -1.58 | 1.63 | 4.16 | – 805 1286 |
| 640.4 | 1.33 | 1.85 | 5.80 | 740 871 1542 |
| 650.4 | 1.76 | 2.05 | 8.31 | 863 931 1875 |
| 660.4 | 2.10 | 2.23 | 15.79 | 956 987 2624 |
| 670.4 | 2.58 | 2.40 | -94.30 | 1076 1039 – |
| 680.4 | 2.24 | 2.56 | -8.86 | 1018 1089 – |
| 690.4 | 2.53 | 2.71 | -3.25 | 1097 1136 – |
| 700.4 | 2.72 | 2.84 | -1.19 | 1155 1181 – |
| 710.4 | 2.88 | 2.97 | -0.08 | 1206 1224 – |
| 720.4 | 3.03 | 3.09 | 0.63 | 1253 1266 574 |
| 730.4 | 3.16 | 3.20 | 1.14 | 1298 1307 781 |
| 740.4 | 3.28 | 3.31 | 1.53 | 1341 1346 917 |
| 750.4 | 3.39 | 3.40 | 1.85 | 1382 1384 1019 |
| 760.4 | 3.50 | 3.50 | 2.10 | 1422 1422 1102 |
| 770.4 | 3.59 | 3.58 | 2.32 | 1461 1458 1173 |
| 780.4 | 3.69 | 3.67 | 2.50 | 1498 1494 1235 |
| 790.4 | 3.77 | 3.74 | 2.67 | 1535 1529 1291 |
| 800.4 | 3.85 | 3.82 | 2.81 | 1571 1564 1342 |
| 810.4 | 3.93 | 3.89 | 2.94 | 1606 1598 1390 |
| 820.4 | 4.00 | 3.96 | 3.06 | 1640 1632 1434 |
| 830.4 | 4.07 | 4.02 | 3.16 | 1674 1665 1477 |
| 840.4 | 4.13 | 4.08 | 3.26 | 1708 1697 1517 |
| 850.4 | 4.19 | 4.14 | 3.35 | 1741 1730 1556 |
| 860.4 | 4.25 | 4.19 | 3.43 | 1773 1761 1593 |
| 870.4 | 4.30 | 4.24 | 3.50 | 1805 1793 1629 |
| 880.4 | 4.35 | 4.29 | 3.57 | 1837 1824 1664 |

Where some of the whole tensor's principal values are negative and others positive the crystal is hyperbolic, and guides light on cones. These are the ranges over which the number of negative values stays the same, leaving out those narrower than 3 cm⁻¹:

| From (cm⁻¹) | To (cm⁻¹) | Signs |
| --- | --- | --- |
| 137 | 144 | one principal value negative |
| 305 | 314 | one principal value negative |
| 336 | 340 | one principal value negative |
| 343 | 349 | one principal value negative |
| 366 | 376 | two negative |
| 377 | 403 | two negative |
| 403 | 412 | one principal value negative |
| 429 | 450 | one principal value negative |
| 451 | 455 | two negative |
| 455 | 460 | one principal value negative |
| 460 | 489 | two negative |
| 489 | 497 | all three negative |
| 498 | 502 | all three negative |
| 505 | 545 | all three negative |
| 545 | 565 | two negative |
| 565 | 576 | all three negative |
| 588 | 604 | one principal value negative |
| 669 | 673 | one principal value negative |
| 673 | 711 | one principal value negative |

A flat face binds a surface polariton near where ε rises through −1, and a small sphere resonates where it rises through −2. Taking each axis as if it were isotropic, and leaving out crossings that lie within 1 cm⁻¹ of a mode with strength along that axis:

| Axis | ε = −1 (cm⁻¹) | ε = −2 (cm⁻¹) |
| --- | --- | --- |
| x | 147, 338, 349, 410, 502, 538, 575, 597, 631 | 147, 338, 349, 409, 497, 502, 530, 573, 594 |
| y | 143, 314, 402, 455, 555 | 143, 313, 401, 455, 538 |
| z | 337, 345, 497, 563, 572, 702 | 337, 345, 497, 559, 567, 696 |

With a break of under 0.5 cm⁻¹ taken as none, the widest band in which ε is under −1 is 450.6–497.4 cm⁻¹ along x, 460.2–554.6 cm⁻¹ along y and 498.2–562.6 cm⁻¹ along z. Such a band can end within 1 cm⁻¹ of a mode, and so at a crossing that the table leaves out.

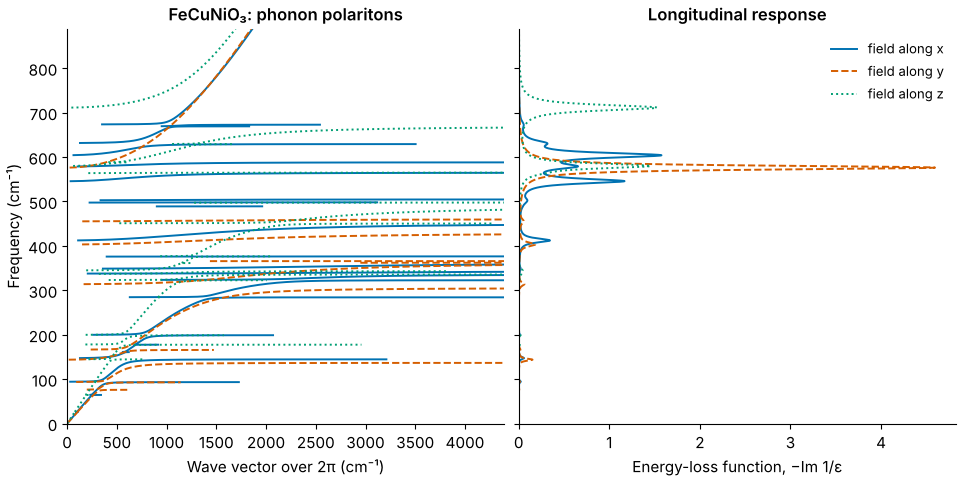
Left: the dispersion of light in ordering F1-1 (P2_1/m), without damping, for a field along each Cartesian axis. No wave travels where a curve is missing. Right: the energy-loss function with the assumed widths, which peaks at the longitudinal frequencies.

The widest ranges over which it is hyperbolic without a break, on a grid with steps of 0.15 cm⁻¹, are 429–489, 361–412 and 669–711 cm⁻¹.

## Ordering F1-5 (C2/m)

It stands for 10% of the polymorph at 300 K. Its modes are its own, so what follows isn't averaged with other orderings.

The modes are from r²SCAN+rVV10 with a Hubbard U of 9.79 eV on Cu, 3.96 eV on Fe and 4.46 eV on Ni, and the response to a field from HSE06, in our DFT code. The log of the vibrations tells of the spins and the U.

Light and a polar vibration of the same frequency mix into a phonon polariton. Its wave vector is k = 2πν√ε(ν), where ε(ν) is ε∞ plus each mode's S/(ν₀² − ν²). The strengths S follow from the Born charges and the modes, and are printed in the log of the infrared spectrum.

With ε∞ of 6.033, 6.117 and 5.316 along x, y and z, and without damping, these give the following. A dash marks a negative permittivity, at which no wave travels. Only the diagonal is used, which is approximate in a crystal of this low symmetry.

| cm⁻¹ | ε xx | ε yy | ε zz | k/2π along x, y, z's fields (cm⁻¹) |
| --- | --- | --- | --- | --- |
| 10.4 | 15.92 | 14.48 | 8.71 | 42 40 31 |
| 20.4 | 16.00 | 14.56 | 8.72 | 82 78 60 |
| 30.4 | 16.08 | 14.48 | 8.73 | 122 116 90 |
| 40.4 | 16.28 | 14.64 | 8.75 | 163 155 119 |
| 50.4 | 16.55 | 14.81 | 8.77 | 205 194 149 |
| 60.4 | 16.99 | 15.18 | 8.87 | 249 235 180 |
| 70.4 | 18.05 | 15.14 | 8.75 | 299 274 208 |
| 80.4 | 17.00 | 15.82 | 8.81 | 331 320 239 |
| 90.4 | 22.55 | 19.49 | 8.87 | 429 399 269 |
| 100.4 | 16.95 | 13.54 | 8.91 | 413 369 300 |
| 110.4 | 19.70 | 15.04 | 8.97 | 490 428 331 |
| 120.4 | 24.75 | 16.00 | 9.05 | 599 482 362 |
| 130.4 | 87.70 | 17.61 | 9.18 | 1221 547 395 |
| 140.4 | 1.81 | 26.44 | 9.57 | 189 722 434 |
| 150.4 | 9.69 | 8.87 | 9.17 | 468 448 455 |
| 160.4 | 12.77 | 13.09 | 5.86 | 573 580 388 |
| 170.4 | 10.04 | 14.16 | 7.02 | 540 641 452 |
| 180.4 | 13.68 | 15.26 | 9.05 | 667 705 543 |
| 190.4 | 13.63 | 16.66 | 10.15 | 703 777 607 |
| 200.4 | 15.23 | 15.84 | 8.47 | 782 797 583 |
| 210.4 | 16.11 | 17.16 | 9.18 | 844 872 638 |
| 220.4 | 16.96 | 13.86 | 7.20 | 908 820 592 |
| 230.4 | 17.86 | 18.39 | 9.22 | 974 988 699 |
| 240.4 | 18.87 | 19.96 | 9.49 | 1044 1074 740 |
| 250.4 | 20.04 | 22.36 | 9.73 | 1121 1184 781 |
| 260.4 | 21.45 | 30.29 | 10.15 | 1206 1433 830 |
| 270.4 | 23.21 | 10.76 | 9.68 | 1303 887 841 |
| 280.4 | 25.52 | 20.98 | 10.17 | 1416 1284 894 |
| 290.4 | 28.70 | 19.92 | 10.51 | 1556 1296 941 |
| 300.4 | 33.51 | 25.43 | 10.91 | 1739 1515 992 |
| 310.4 | 41.94 | 30.49 | 11.46 | 2010 1714 1051 |
| 320.4 | 62.52 | 38.22 | 12.40 | 2533 1981 1128 |
| 330.4 | 323.62 | 54.94 | 15.14 | 5944 2449 1286 |
| 340.4 | -14.54 | 157.76 | -0.84 | – 4275 – |
| 350.4 | 35.69 | -2216.76 | -1.45 | 2093 – – |
| 360.4 | 578.66 | 306.01 | 10.03 | 8670 6304 1141 |
| 370.4 | -52.65 | -65.88 | 11.04 | – – 1231 |
| 380.4 | -13.86 | -27.67 | 11.88 | – – 1311 |
| 390.4 | -23.37 | -14.32 | 12.76 | – – 1395 |
| 400.4 | -1.69 | -6.70 | 13.82 | – – 1489 |
| 410.4 | 10.57 | -0.70 | 15.61 | 1334 – 1622 |
| 420.4 | 39.23 | 4.01 | 15.91 | 2633 842 1677 |
| 430.4 | -146.17 | 12.62 | 19.22 | – 1529 1887 |
| 440.4 | -27.68 | 59.25 | 35.02 | – 3390 2606 |
| 450.4 | -11.61 | 6.54 | 15.89 | – 1151 1795 |
| 460.4 | 10.61 | -139.54 | 16.99 | 1500 – 1898 |
| 470.4 | -22.30 | -22.67 | 31.03 | – – 2620 |
| 480.4 | -11.86 | -12.23 | 54.40 | – – 3543 |
| 490.4 | -8.29 | -7.17 | 315.02 | – – 8704 |
| 500.4 | -6.18 | -3.82 | -66.70 | – – – |
| 510.4 | -4.69 | -5.99 | -26.69 | – – – |
| 520.4 | -3.56 | -3.23 | -14.86 | – – – |
| 530.4 | -2.66 | -1.75 | -9.18 | – – – |
| 540.4 | -1.91 | -0.42 | -5.78 | – – – |
| 550.4 | -1.28 | 1.45 | -3.37 | – 662 – |
| 560.4 | -0.75 | 83.23 | 10.96 | – 5113 1856 |
| 570.4 | -0.28 | -1.46 | -1.18 | – – – |
| 580.4 | 0.13 | 1.16 | 0.03 | 212 626 101 |
| 590.4 | 0.50 | -6.13 | 0.97 | 417 – 582 |
| 600.4 | 0.82 | -0.46 | 1.81 | 545 – 807 |
| 610.4 | 1.12 | 0.53 | 2.61 | 645 444 986 |
| 620.4 | 1.38 | 1.28 | 3.46 | 729 701 1154 |
| 630.4 | 1.62 | -1.45 | 4.36 | 803 – 1317 |
| 640.4 | 1.84 | 1.33 | 5.83 | 869 738 1546 |
| 650.4 | 2.04 | 1.77 | 8.33 | 929 865 1877 |
| 660.4 | 2.23 | 2.12 | 15.71 | 986 962 2618 |
| 670.4 | 2.40 | 2.50 | -106.63 | 1038 1061 – |
| 680.4 | 2.56 | 2.20 | -8.95 | 1088 1010 – |
| 690.4 | 2.70 | 2.52 | -3.27 | 1135 1095 – |
| 700.4 | 2.84 | 2.72 | -1.19 | 1180 1154 – |
| 710.4 | 2.97 | 2.88 | -0.07 | 1224 1206 – |
| 720.4 | 3.09 | 3.03 | 0.64 | 1266 1254 578 |
| 730.4 | 3.20 | 3.16 | 1.16 | 1306 1299 786 |
| 740.4 | 3.30 | 3.29 | 1.55 | 1346 1342 921 |
| 750.4 | 3.40 | 3.40 | 1.86 | 1384 1383 1023 |
| 760.4 | 3.49 | 3.50 | 2.12 | 1421 1423 1106 |
| 770.4 | 3.58 | 3.60 | 2.33 | 1458 1462 1177 |
| 780.4 | 3.66 | 3.69 | 2.52 | 1494 1500 1239 |
| 790.4 | 3.74 | 3.78 | 2.68 | 1529 1536 1295 |
| 800.4 | 3.82 | 3.86 | 2.83 | 1564 1572 1346 |
| 810.4 | 3.89 | 3.93 | 2.96 | 1598 1607 1393 |
| 820.4 | 3.95 | 4.01 | 3.07 | 1631 1642 1438 |
| 830.4 | 4.02 | 4.07 | 3.18 | 1664 1676 1480 |
| 840.4 | 4.08 | 4.14 | 3.27 | 1697 1710 1521 |
| 850.4 | 4.13 | 4.20 | 3.36 | 1729 1743 1559 |
| 860.4 | 4.19 | 4.26 | 3.44 | 1761 1775 1596 |
| 870.4 | 4.24 | 4.31 | 3.52 | 1793 1807 1632 |
| 880.4 | 4.29 | 4.36 | 3.59 | 1824 1839 1668 |

Where some of the whole tensor's principal values are negative and others positive the crystal is hyperbolic, and guides light on cones. These are the ranges over which the number of negative values stays the same, leaving out those narrower than 3 cm⁻¹:

| From (cm⁻¹) | To (cm⁻¹) | Signs |
| --- | --- | --- |
| 132 | 139 | one principal value negative |
| 332 | 338 | one principal value negative |
| 338 | 341 | two negative |
| 350 | 354 | one principal value negative |
| 364 | 384 | two negative |
| 384 | 388 | one principal value negative |
| 388 | 402 | two negative |
| 402 | 411 | one principal value negative |
| 428 | 443 | one principal value negative |
| 443 | 451 | two negative |
| 452 | 458 | one principal value negative |
| 459 | 464 | one principal value negative |
| 464 | 492 | two negative |
| 492 | 503 | all three negative |
| 505 | 542 | all three negative |
| 543 | 561 | two negative |
| 561 | 575 | all three negative |
| 577 | 580 | one principal value negative |
| 588 | 604 | one principal value negative |
| 669 | 673 | one principal value negative |
| 674 | 711 | one principal value negative |

A flat face binds a surface polariton near where ε rises through −1, and a small sphere resonates where it rises through −2. Taking each axis as if it were isotropic, and leaving out crossings that lie within 1 cm⁻¹ of a mode with strength along that axis:

| Axis | ε = −1 (cm⁻¹) | ε = −2 (cm⁻¹) |
| --- | --- | --- |
| x | 139, 343, 384, 401, 457, 555 | 139, 342, 384, 400, 457, 539 |
| y | 146, 268, 343, 354, 410, 449, 503, 536, 572, 597, 631 | 146, 268, 343, 354, 408, 449, 502, 529, 569, 594, 630 |
| z | 340, 445, 558, 572, 702 | 340, 445, 556, 566, 696 |

With a break of under 0.5 cm⁻¹ taken as none, the widest band in which ε is under −1 is 464.1–555.5 cm⁻¹ along x, 361.9–409.9 cm⁻¹ along y and 492.3–558.2 cm⁻¹ along z. Such a band can end within 1 cm⁻¹ of a mode, and so at a crossing that the table leaves out.

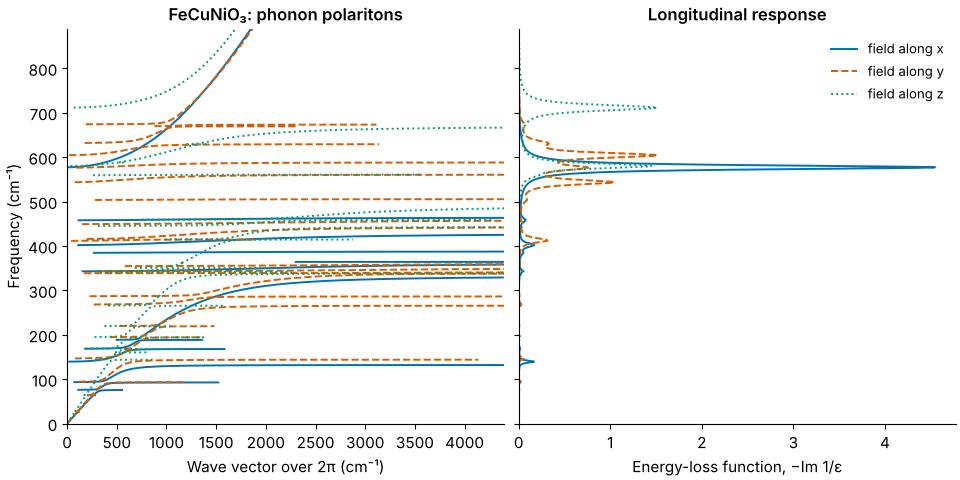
Left: the dispersion of light in ordering F1-5 (C2/m), without damping, for a field along each Cartesian axis. No wave travels where a curve is missing. Right: the energy-loss function with the assumed widths, which peaks at the longitudinal frequencies.

The widest ranges over which it is hyperbolic without a break, on a grid with steps of 0.15 cm⁻¹, are 361–411, 669–711 and 459–492 cm⁻¹.
